# The orderings of CaCu5P4O16 on framework F2

The nominal charges in CaCu5P4O16 are Ca +2, Cu +2, P +5 and O -2. This lists ways in which its elements can be arranged on one framework, each relaxed, atoms and cell together. These energies come from a learned interatomic potential, not from DFT, and are for static structures at zero pressure.

Framework F2 was taken from state S5. In its cell of 52 atoms, Ca and Cu share sites, which gives 66 arrangements. With the shared sites taken as alike it has space group P-1, and 8 symmetry operations map the cell on itself. Symmetry leaves 12 distinct ones, and all were relaxed.

The mean cell, in Å and degrees: a 4.867, b 5.356, c 24.087, α 93.4, β 91.1, γ 111.7
Its other atoms, in fractional coordinates:
P 0.638 0.048 0.305
P 0.363 0.216 0.446
P 0.358 0.460 0.195
P 0.639 0.787 0.555
P 0.642 0.535 0.804
P 0.361 0.707 0.945
P 0.364 0.965 0.696
P 0.637 0.282 0.054
O 0.330 0.789 0.544
O 0.771 0.733 0.499
O 0.834 0.050 0.584
O 0.634 0.815 0.341
O 0.667 0.457 0.204
O 0.761 0.989 0.249
O 0.164 0.955 0.416
O 0.160 0.195 0.167
O 0.230 0.269 0.502
O 0.833 0.317 0.333
O 0.671 0.210 0.457
O 0.378 0.456 0.412
O 0.628 0.551 0.590
O 0.326 0.046 0.296
O 0.366 0.694 0.160
O 0.239 0.519 0.251
O 0.329 0.288 0.043
O 0.765 0.228 0.998
O 0.836 0.543 0.083
O 0.625 0.294 0.838
O 0.673 0.961 0.707
O 0.773 0.483 0.749
O 0.166 0.442 0.916
O 0.168 0.704 0.666
O 0.231 0.762 0.000
O 0.842 0.794 0.835
O 0.670 0.705 0.955
O 0.371 0.942 0.910
O 0.622 0.043 0.088
O 0.335 0.543 0.793
O 0.376 0.204 0.662
O 0.231 0.016 0.751
The shared sites:
1 0.715 0.069 0.170
2 0.986 0.742 0.254
3 0.725 0.821 0.421
4 0.284 0.429 0.330
5 0.002 0.502 0.500
6 0.278 0.180 0.581
7 0.727 0.572 0.670
8 0.010 0.257 0.748
9 0.720 0.317 0.919
10 0.277 0.934 0.830
11 0.001 0.998 0.999
12 0.273 0.680 0.079

Each line gives the elements on the shared sites in that order, the space group before relaxing if it isn't P1, the number of arrangements that symmetry makes the same as this one, the relaxed volume in Å³/atom, and the energy in meV per atom above the lowest state of CaCu5P4O16 that the search found. 

Ca Cu Cu Cu Cu Cu Ca Cu Cu Cu Cu Cu, ×4, 11.24, +3.1
Cu Cu Cu Cu Cu Cu Cu Cu Cu Cu Ca Ca, ×8, 11.10, +12.2
Cu Ca Cu Cu Cu Cu Cu Cu Ca Cu Cu Cu, ×8, 11.19, +13.4
Cu Cu Cu Cu Cu Cu Ca Cu Ca Cu Cu Cu, ×8, 11.23, +3.2
Cu Ca Cu Cu Cu Cu Ca Cu Cu Cu Cu Cu, ×8, 11.20, +13.4
Cu Cu Cu Cu Cu Cu Cu Cu Ca Cu Cu Ca, P-1, ×4, 11.25, +1.5
Cu Ca Cu Cu Cu Cu Cu Cu Cu Cu Ca Cu, P-1, ×4, 11.12, +18.8
Cu Ca Cu Cu Cu Cu Cu Ca Cu Cu Cu Cu, P-1, ×2, 11.14, +19.1
Cu Cu Ca Cu Cu Cu Cu Cu Cu Cu Cu Ca, P-1, ×4, 11.23, +1.4
Cu Cu Cu Cu Cu Cu Ca Cu Cu Cu Cu Ca, P-1, ×4, 11.26, +2.9
Cu Cu Cu Cu Cu Cu Cu Cu Ca Ca Cu Cu, P-1, ×4, 11.25, +0.3
Cu Ca Cu Cu Cu Cu Cu Cu Cu Cu Cu Ca, ×8, 11.13, +10.7

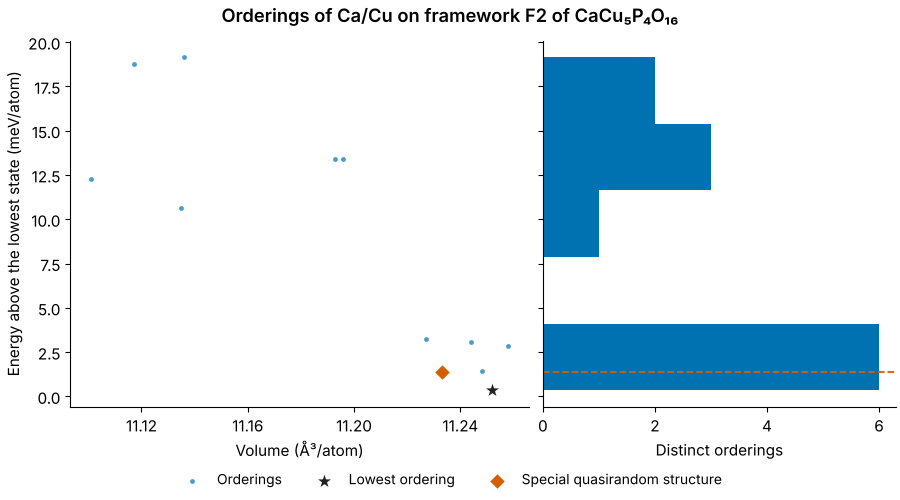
The 12 distinct orderings of Ca/Cu in the 52-atom cell of framework F2 lie from +0.3 to +19.1 meV/atom once relaxed. The special quasirandom structure lies at +1.4. The mean over all arrangements is +8.7.
